# The statistical mechanics of ErCrInO5

The nominal charges in ErCrInO5 are Er +3, Cr +6, In +1 and O -2. This works out the orderings within each of its polymorphs, which polymorph is lowest at each temperature, and whether it would split into other compounds. These energies come from a learned interatomic potential, not from DFT, and are for static structures at zero pressure. Heights are in meV per atom above the lowest state that the search found. A structure is given by its space group, its conventional cell in Å and degrees, and one atom of each site, with its Wyckoff position and fractional coordinates. Wave vectors and meshes refer to the primitive cell that was calculated, which isn't always the one printed. An atom's neighbours are those within 1.2 times the distance of its nearest, with each distance scaled by the two atoms' covalent radii, and any within the sum of those radii.

## Exchanges

The energy in eV to exchange two atoms and relax, from the cheapest to the dearest exchange tried:
In S1, in a cell of 64 atoms: Cr with In, 1.04 to 1.97; Cr with Er, 2.76 to 3.79; In with Er, 0.53 to 1.38.
In S3, in a cell of 64 atoms: Cr with In, 0.80 to 1.56; Cr with Er, 2.44 to 3.33; In with Er, 0.24 to 1.12.
In S11, in a cell of 64 atoms: Cr with In, 0.74 to 1.61; Cr with Er, 2.42 to 3.31; In with Er, 0.57 to 0.76.
In S69, in a cell of 64 atoms: Cr with In, 0.00 to 1.97; Cr with Er, 2.71 to 4.02; In with Er, 0.72 to 1.39.

## Framework F1

Framework F1 was taken from state S1. In its cell of 64 atoms, In and Er share sites, which gives 12870 arrangements. With the shared sites taken as alike it has space group Pmc21, and 8 symmetry operations map the cell on itself. Symmetry leaves 1782 distinct ones, and all were relaxed.

At 300 K, kT = 0.02585 eV. For F1, the 10 largest terms g exp(−ΔE/kT), with ΔE in eV for the cell of 64 atoms above its lowest ordering, and g the number of arrangements that an ordering stands for:
1 × exp(−0.0000/0.02585) = 1
1 × exp(−0.0004/0.02585) = 0.9828
8 × exp(−0.5304/0.02585) = 9.847e-09
8 × exp(−0.5704/0.02585) = 2.096e-09
8 × exp(−0.7206/0.02585) = 6.28e-12
8 × exp(−0.7324/0.02585) = 3.972e-12
8 × exp(−0.9370/0.02585) = 1.451e-15
8 × exp(−0.9373/0.02585) = 1.437e-15
8 × exp(−0.9425/0.02585) = 1.176e-15
8 × exp(−0.9427/0.02585) = 1.167e-15
The other 1772 orderings add 1.998e-15.
Z = 1.983, so F = −kT ln Z = -0.0177 eV for the cell, or -0.28 meV/atom. The mean ΔE is 0.0002 eV, so S = ln Z + ⟨ΔE⟩/kT = 0.685 + 0.009 = 0.693 k for the cell, against ln 12870 = 9.462 k for a random arrangement.

At 900 K, kT = 0.07756 eV. For F1, the 10 largest terms g exp(−ΔE/kT), with ΔE in eV for the cell of 64 atoms above its lowest ordering, and g the number of arrangements that an ordering stands for:
1 × exp(−0.0000/0.07756) = 1
1 × exp(−0.0004/0.07756) = 0.9942
8 × exp(−0.5304/0.07756) = 0.008574
8 × exp(−0.5704/0.07756) = 0.005119
8 × exp(−0.7206/0.07756) = 0.000738
8 × exp(−0.7324/0.07756) = 0.0006335
8 × exp(−0.9370/0.07756) = 4.529e-05
8 × exp(−0.9373/0.07756) = 4.514e-05
8 × exp(−0.9425/0.07756) = 4.222e-05
8 × exp(−0.9427/0.07756) = 4.212e-05
The other 1772 orderings add 0.0002247.
Z = 2.01, so F = −kT ln Z = -0.0541 eV for the cell, or -0.85 meV/atom. The mean ΔE is 0.0046 eV, so S = ln Z + ⟨ΔE⟩/kT = 0.698 + 0.060 = 0.758 k for the cell, against ln 12870 = 9.462 k for a random arrangement.

For F1 against temperature: the mean energy and the free energy of the arrangements (meV/atom above the lowest state, without vibrations), their entropy and heat capacity (k per atom), the lowest ordering's share, and the Warren–Cowley parameters of nearest shared sites (In-Er), which are negative where unlike neighbours are commoner than by chance. Where the atoms' sizes differ much, that shell can miss the longer bonds, and since the parameters are normalised by the overall composition they can then pass their usual bounds. An ordering's symmetry copies count as arrangements here. A random arrangement's entropy is 0.148 k per atom.
100 K: E 0.0, F -0.1, S 0.011, C 0.000, lowest 51%, α -0.58
200 K: E 0.0, F -0.2, S 0.011, C 0.000, lowest 51%, α -0.58
300 K: E 0.0, F -0.3, S 0.011, C 0.000, lowest 50%, α -0.58
450 K: E 0.0, F -0.4, S 0.011, C 0.000, lowest 50%, α -0.58
600 K: E 0.0, F -0.6, S 0.011, C 0.000, lowest 50%, α -0.58
750 K: E 0.0, F -0.7, S 0.011, C 0.002, lowest 50%, α -0.58
900 K: E +0.1, F -0.8, S 0.012, C 0.007, lowest 50%, α -0.58
1050 K: E +0.2, F -1.0, S 0.013, C 0.015, lowest 49%, α -0.57
1200 K: E +0.5, F -1.2, S 0.016, C 0.029, lowest 48%, α -0.57
1500 K: E +1.7, F -1.7, S 0.027, C 0.069, lowest 42%, α -0.54
1800 K: E +4.1, F -2.6, S 0.044, C 0.118, lowest 34%, α -0.48

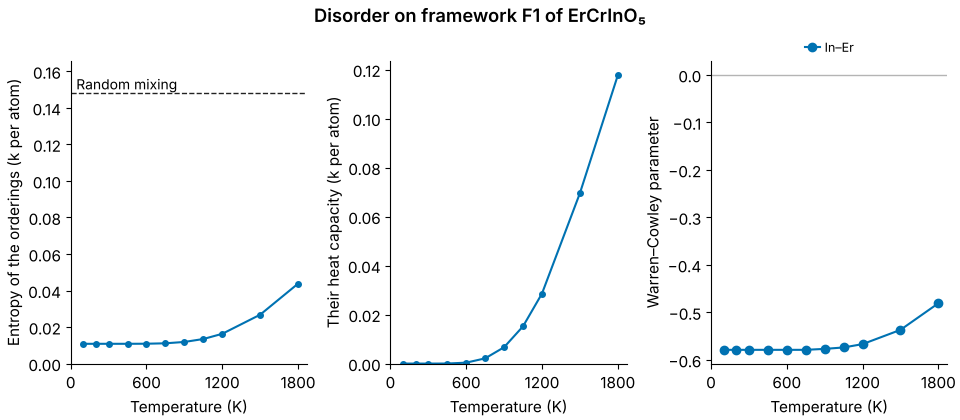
The orderings of framework F1 in equilibrium, without vibrations. Their entropy is 0.011 k per atom at 300 K and 0.012 at 900 K, against 0.148 for random mixing. A negative Warren–Cowley parameter means that unlike neighbours are commoner than by chance.

The lowest ordering of F1:
Pmc21; a 5.888, b 7.660, c 8.446, α 90.0, β 90.0, γ 90.0
Er 2b 0.500 0.360 0.166
Er 2b 0.500 0.071 0.848
Cr 4c 0.746 0.718 0.013
In 2a 0.000 0.117 0.154
In 2a 0.000 0.346 0.843
O 2b 0.500 0.878 0.078
O 2a 0.000 0.606 0.922
O 4c 0.268 0.849 0.811
O 2b 0.500 0.577 0.933
O 4c 0.262 0.414 0.685
O 2a 0.000 0.850 0.124
O 4c 0.755 0.223 0.991
Er has 6 or 8 O at 2.20–2.57 Å; Cr has 6 O at 1.77–2.03 Å; In has 5 or 6 O at 2.06–2.38 Å.
Volume 11.90 Å³/atom. Energy 0.0 meV/atom.

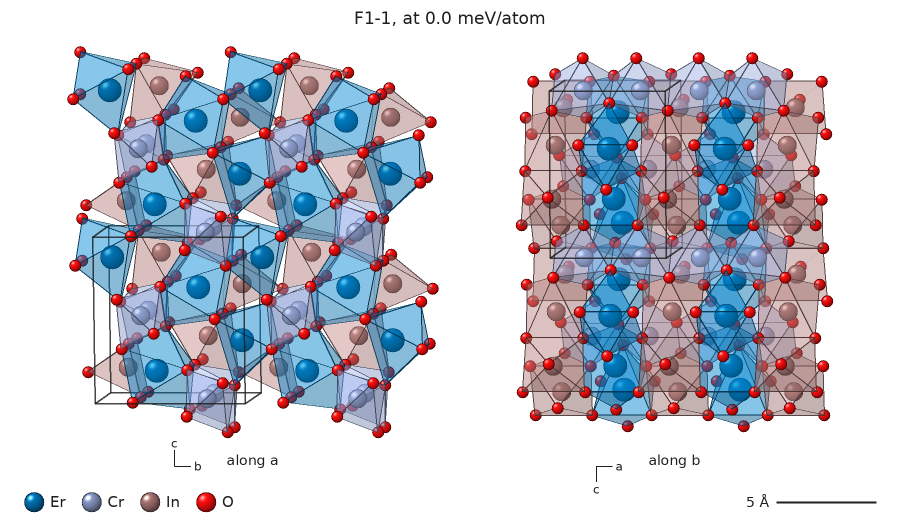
F1-1, at 0.0 meV/atom, seen along a (left) and along b (right), with its conventional cell outlined. Polyhedra are drawn round Er, Cr and In.

The special quasirandom structure of F1, relaxed:
P1; a 9.915, b 9.929, c 10.047, α 109.4, β 110.2, γ 108.2
Er 0.911 0.017 0.928
Er 0.995 0.156 0.655
Er 0.590 0.976 0.067
Er 0.400 0.510 0.915
Er 0.854 0.735 0.585
Er 0.713 0.400 0.110
Er 0.017 0.367 0.379
Er 0.498 0.658 0.653
Cr 0.001 0.016 0.274
Cr 0.751 0.768 0.262
Cr 0.991 0.496 0.738
Cr 0.734 0.235 0.734
Cr 0.492 0.512 0.261
Cr 0.256 0.274 0.271
Cr 0.489 0.994 0.733
Cr 0.236 0.740 0.748
In 0.373 0.232 0.605
In 0.222 0.907 0.132
In 0.513 0.854 0.370
In 0.778 0.628 0.900
In 0.641 0.268 0.410
In 0.274 0.126 0.903
In 0.090 0.475 0.065
In 0.140 0.762 0.407
O 0.768 0.901 0.167
O 0.236 0.111 0.347
O 0.212 0.095 0.075
O 0.488 0.369 0.351
O 0.836 0.260 0.597
O 0.890 0.481 0.878
O 0.586 0.261 0.596
O 0.912 0.220 0.873
O 0.775 0.908 0.449
O 0.508 0.673 0.177
O 0.021 0.169 0.444
O 0.464 0.362 0.059
O 0.148 0.452 0.878
O 0.836 0.515 0.603
O 0.610 0.008 0.620
O 0.621 0.229 0.857
O 0.765 0.747 0.760
O 0.487 0.000 0.247
O 0.510 0.489 0.749
O 0.736 0.252 0.243
O 0.264 0.403 0.170
O 0.723 0.595 0.320
O 0.700 0.596 0.060
O 0.985 0.863 0.353
O 0.335 0.757 0.599
O 0.389 0.984 0.874
O 0.071 0.733 0.580
O 0.416 0.720 0.864
O 0.276 0.421 0.448
O 0.012 0.172 0.186
O 0.539 0.674 0.448
O 0.980 0.861 0.074
O 0.650 0.959 0.871
O 0.333 0.005 0.590
O 0.116 0.506 0.640
O 0.142 0.739 0.874
O 0.258 0.237 0.746
O 0.993 0.500 0.232
O 0.016 0.996 0.760
O 0.242 0.749 0.241
Er has 5 to 7 O at 2.15–2.56 Å (uncounted ones from 2.66); Cr has 6 O at 1.77–2.07 Å; In has 5 or 6 O at 2.07–2.34 Å.
Volume 11.99 Å³/atom. Energy +30.3 meV/atom.

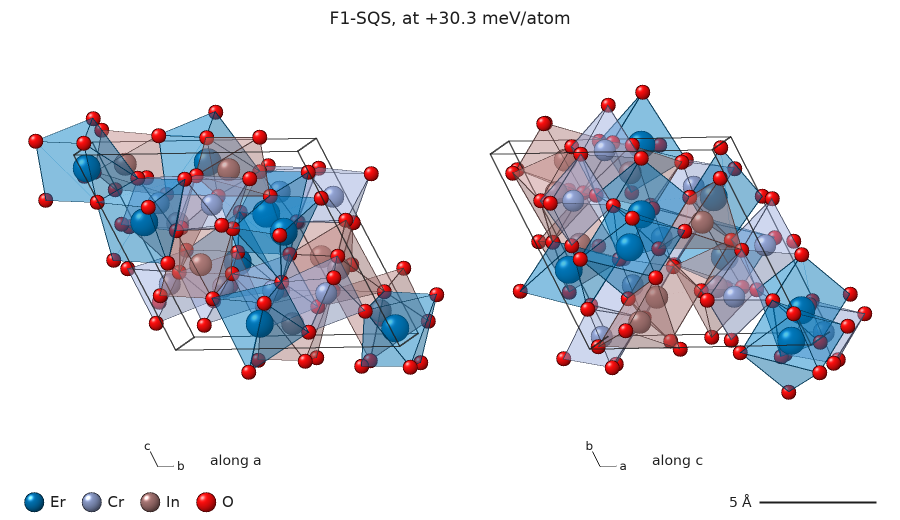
F1-SQS, at +30.3 meV/atom, seen along a (left) and along c (right), with its conventional cell outlined. Polyhedra are drawn round Er, Cr and In.

## Framework F2

Framework F2 was taken from state S3. In its cell of 64 atoms, In and Er share sites, which gives 12870 arrangements. With the shared sites taken as alike it has space group P42/m, and 16 symmetry operations map the cell on itself. Symmetry leaves 910 distinct ones, and all were relaxed.

At 300 K, kT = 0.02585 eV. For F2, the 10 largest terms g exp(−ΔE/kT), with ΔE in eV for the cell of 64 atoms above its lowest ordering, and g the number of arrangements that an ordering stands for:
2 × exp(−0.0000/0.02585) = 2
16 × exp(−0.6417/0.02585) = 2.652e-10
16 × exp(−0.6611/0.02585) = 1.253e-10
16 × exp(−0.8792/0.02585) = 2.714e-14
16 × exp(−0.8988/0.02585) = 1.273e-14
8 × exp(−0.9504/0.02585) = 8.651e-16
16 × exp(−0.9775/0.02585) = 6.072e-16
16 × exp(−1.0008/0.02585) = 2.46e-16
8 × exp(−1.0051/0.02585) = 1.042e-16
8 × exp(−1.0253/0.02585) = 4.777e-17
The other 900 orderings add 0.
Z = 2, so F = −kT ln Z = -0.0179 eV for the cell, or -0.28 meV/atom. The mean ΔE is 0.0000 eV, so S = ln Z + ⟨ΔE⟩/kT = 0.693 + 0.000 = 0.693 k for the cell, against ln 12870 = 9.462 k for a random arrangement.

At 900 K, kT = 0.07756 eV. For F2, the 10 largest terms g exp(−ΔE/kT), with ΔE in eV for the cell of 64 atoms above its lowest ordering, and g the number of arrangements that an ordering stands for:
2 × exp(−0.0000/0.07756) = 2
16 × exp(−0.6417/0.07756) = 0.004079
16 × exp(−0.6611/0.07756) = 0.003177
16 × exp(−0.8792/0.07756) = 0.0001908
16 × exp(−0.8988/0.07756) = 0.0001482
16 × exp(−0.9775/0.07756) = 5.377e-05
16 × exp(−1.0008/0.07756) = 3.978e-05
8 × exp(−0.9504/0.07756) = 3.811e-05
8 × exp(−1.0051/0.07756) = 1.882e-05
8 × exp(−1.0253/0.07756) = 1.451e-05
The other 900 orderings add 0.0001296.
Z = 2.008, so F = −kT ln Z = -0.0541 eV for the cell, or -0.84 meV/atom. The mean ΔE is 0.0027 eV, so S = ln Z + ⟨ΔE⟩/kT = 0.697 + 0.034 = 0.731 k for the cell, against ln 12870 = 9.462 k for a random arrangement.

For F2 against temperature: the mean energy and the free energy of the arrangements (meV/atom above the lowest state, without vibrations), their entropy and heat capacity (k per atom), the lowest ordering's share, and the Warren–Cowley parameters of nearest shared sites (In-Er), which are negative where unlike neighbours are commoner than by chance. Where the atoms' sizes differ much, that shell can miss the longer bonds, and since the parameters are normalised by the overall composition they can then pass their usual bounds. An ordering's symmetry copies count as arrangements here. A random arrangement's entropy is 0.148 k per atom.
100 K: E +4.6, F +4.5, S 0.011, C 0.000, lowest 100%, α -0.11
200 K: E +4.6, F +4.4, S 0.011, C 0.000, lowest 100%, α -0.11
300 K: E +4.6, F +4.3, S 0.011, C 0.000, lowest 100%, α -0.11
450 K: E +4.6, F +4.2, S 0.011, C 0.000, lowest 100%, α -0.11
600 K: E +4.6, F +4.0, S 0.011, C 0.000, lowest 100%, α -0.11
750 K: E +4.6, F +3.9, S 0.011, C 0.001, lowest 100%, α -0.11
900 K: E +4.6, F +3.7, S 0.011, C 0.005, lowest 100%, α -0.11
1050 K: E +4.7, F +3.6, S 0.013, C 0.013, lowest 99%, α -0.11
1200 K: E +5.0, F +3.4, S 0.015, C 0.029, lowest 96%, α -0.12
1500 K: E +6.5, F +2.9, S 0.028, C 0.095, lowest 85%, α -0.13
1800 K: E +10.1, F +1.8, S 0.053, C 0.181, lowest 64%, α -0.16

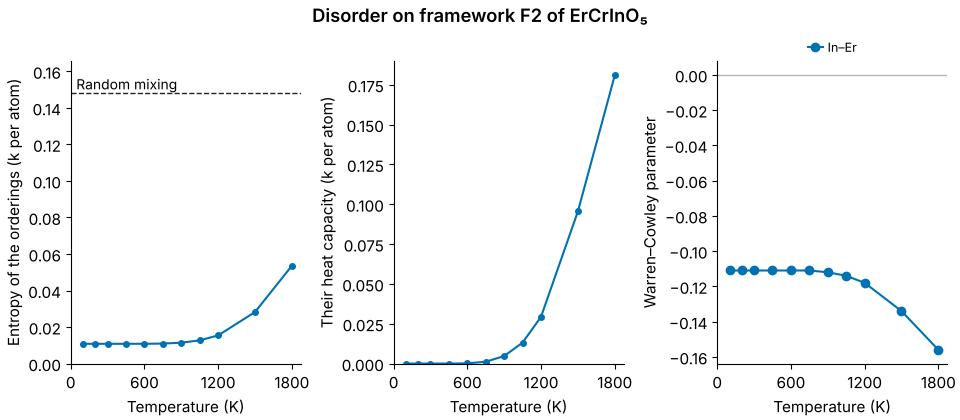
The orderings of framework F2 in equilibrium, without vibrations. Their entropy is 0.011 k per atom at 300 K and 0.011 at 900 K, against 0.148 for random mixing. A negative Warren–Cowley parameter means that unlike neighbours are commoner than by chance.

The lowest ordering of F2:
P-1; a 5.891, b 7.538, c 8.505, α 90.8, β 90.6, γ 90.5
Er 2i 0.013 0.151 0.654
Er 2i 0.994 0.373 0.170
Cr 2i 0.748 0.494 0.502
Cr 2i 0.759 0.993 0.996
In 2i 0.503 0.379 0.851
In 2i 0.492 0.897 0.665
O 2i 0.996 0.658 0.563
O 2i 0.020 0.853 0.076
O 2i 0.255 0.503 0.997
O 2i 0.744 0.999 0.514
O 2i 0.224 0.609 0.304
O 2i 0.769 0.613 0.305
O 2i 0.265 0.167 0.160
O 2i 0.796 0.118 0.199
O 2i 0.503 0.111 0.886
O 2i 0.509 0.362 0.424
Er has 6 or 8 O at 2.21–2.67 Å (uncounted ones from 2.65); Cr has 6 O at 1.79–2.01 Å; In has 5 or 6 O at 2.05–2.46 Å.
Volume 11.80 Å³/atom. Energy +4.6 meV/atom.

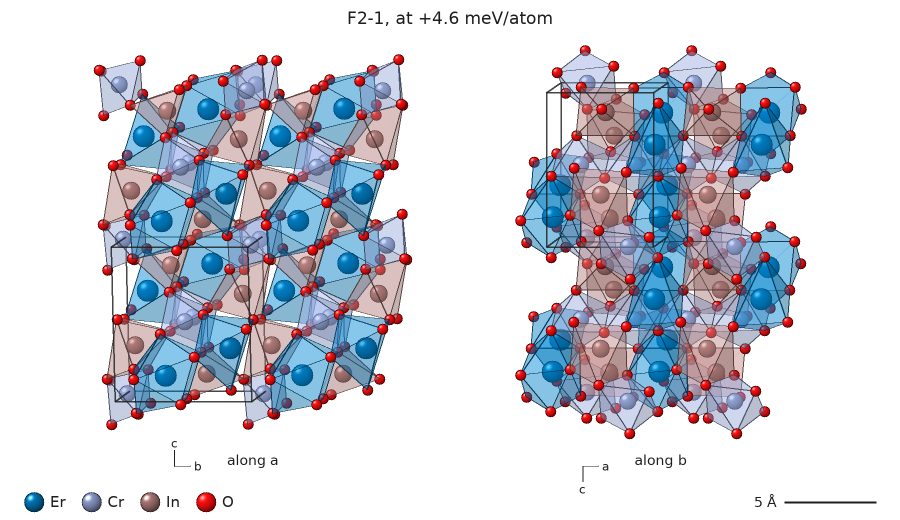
F2-1, at +4.6 meV/atom, seen along a (left) and along b (right), with its conventional cell outlined. Polyhedra are drawn round Er, Cr and In.

The special quasirandom structure of F2, relaxed:
P1; a 9.891, b 9.960, c 10.088, α 109.7, β 110.1, γ 107.9
Er 0.369 0.029 0.900
Er 0.530 0.643 0.671
Er 0.594 0.773 0.372
Er 0.226 0.613 0.831
Er 0.903 0.723 0.619
Er 0.280 0.890 0.174
Er 0.018 0.140 0.665
Er 0.397 0.235 0.630
Cr 0.134 0.624 0.499
Cr 0.366 0.884 0.512
Cr 0.619 0.620 0.005
Cr 0.882 0.874 0.996
Cr 0.631 0.135 0.510
Cr 0.864 0.368 0.494
Cr 0.118 0.123 0.004
Cr 0.367 0.376 0.988
In 0.141 0.499 0.140
In 0.972 0.859 0.326
In 0.652 0.998 0.144
In 0.861 0.503 0.864
In 0.468 0.352 0.318
In 0.104 0.271 0.372
In 0.741 0.109 0.853
In 0.757 0.397 0.151
O 0.888 0.525 0.411
O 0.496 0.382 0.894
O 0.019 0.115 0.123
O 0.612 0.976 0.592
O 0.121 0.619 0.001
O 0.872 0.869 0.490
O 0.408 0.041 0.697
O 0.159 0.774 0.697
O 0.345 0.735 0.312
O 0.096 0.463 0.315
O 0.711 0.895 0.870
O 0.455 0.614 0.838
O 0.041 0.865 0.151
O 0.791 0.613 0.143
O 0.624 0.617 0.490
O 0.393 0.873 0.008
O 0.270 0.366 0.132
O 0.357 0.729 0.590
O 0.143 0.778 0.417
O 0.213 0.138 0.856
O 0.391 0.043 0.434
O 0.985 0.884 0.878
O 0.506 0.613 0.115
O 0.111 0.461 0.570
O 0.644 0.136 0.014
O 0.369 0.367 0.481
O 0.928 0.538 0.692
O 0.646 0.288 0.690
O 0.861 0.213 0.325
O 0.580 0.970 0.316
O 0.211 0.394 0.852
O 0.960 0.143 0.855
O 0.524 0.336 0.132
O 0.291 0.098 0.121
O 0.119 0.122 0.490
O 0.874 0.376 0.001
O 0.767 0.858 0.133
O 0.849 0.231 0.594
O 0.645 0.280 0.414
O 0.735 0.637 0.867
Er has 6 or 7 O at 2.13–2.55 Å (uncounted ones from 2.64); Cr has 6 O at 1.78–2.11 Å; In has 5 or 6 O at 2.06–2.28 Å.
Volume 12.05 Å³/atom. Energy +34.7 meV/atom.

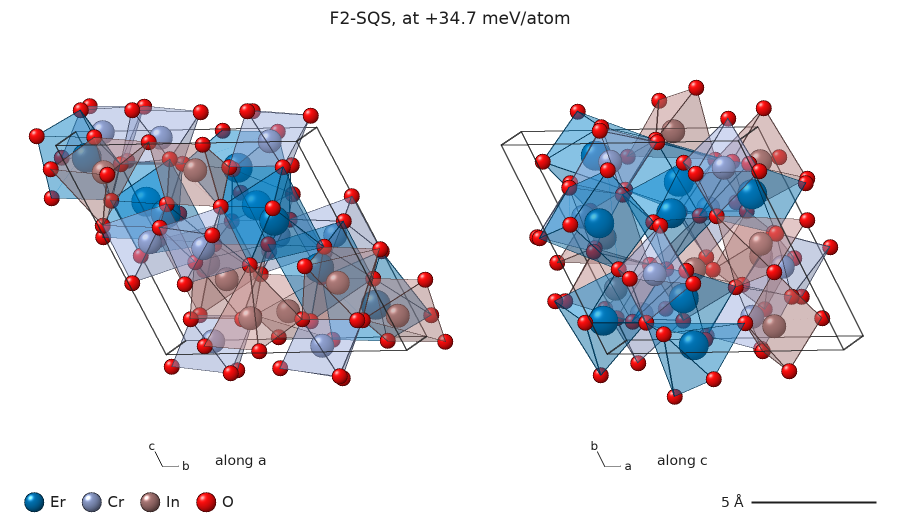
F2-SQS, at +34.7 meV/atom, seen along a (left) and along c (right), with its conventional cell outlined. Polyhedra are drawn round Er, Cr and In.

## Framework F3

Framework F3 was taken from state S69. In its cell of 64 atoms, Cr and In share sites, which gives 12870 arrangements. With the shared sites taken as alike it has space group P-1, and 2 symmetry operations map the cell on itself. 527 distinct ones were relaxed. A lattice cluster expansion proposed most of them, by importance sampling, but every energy is the potential's own.

At 300 K, kT = 0.02585 eV. For F3, the 10 largest terms g exp(−ΔE/kT), with ΔE in eV for the cell of 64 atoms above its lowest ordering, and g the number of arrangements that an ordering stands for:
1 × exp(−0.0000/0.02585) = 1
2 × exp(−0.7101/0.02585) = 2.35e-12
2 × exp(−0.7361/0.02585) = 8.624e-13
2 × exp(−0.8481/0.02585) = 1.133e-14
2 × exp(−0.9046/0.02585) = 1.27e-15
2 × exp(−0.9594/0.02585) = 1.526e-16
2 × exp(−0.9754/0.02585) = 8.215e-17
2 × exp(−0.9820/0.02585) = 6.382e-17
2 × exp(−0.9876/0.02585) = 5.12e-17
2 × exp(−1.0125/0.02585) = 1.955e-17
The other 517 orderings add 0.
Z = 1, so F = −kT ln Z = 0.0000 eV for the cell, or 0.00 meV/atom. The mean ΔE is 0.0000 eV, so S = ln Z + ⟨ΔE⟩/kT = 0.000 + 0.000 = 0.000 k for the cell, against ln 12870 = 9.462 k for a random arrangement.

At 900 K, kT = 0.07756 eV. For F3, the 10 largest terms g exp(−ΔE/kT), with ΔE in eV for the cell of 64 atoms above its lowest ordering, and g the number of arrangements that an ordering stands for:
1 × exp(−0.0000/0.07756) = 1
2 × exp(−0.7101/0.07756) = 0.0002111
2 × exp(−0.7361/0.07756) = 0.0001511
2 × exp(−0.8481/0.07756) = 3.565e-05
2 × exp(−0.9046/0.07756) = 1.719e-05
2 × exp(−0.9594/0.07756) = 8.482e-06
2 × exp(−0.9754/0.07756) = 6.901e-06
2 × exp(−0.9820/0.07756) = 6.344e-06
2 × exp(−0.9876/0.07756) = 5.894e-06
2 × exp(−1.0125/0.07756) = 4.276e-06
The other 517 orderings add 6.654e-06.
Z = 1, so F = −kT ln Z = 0.0000 eV for the cell, or 0.00 meV/atom. The mean ΔE is 0.0003 eV, so S = ln Z + ⟨ΔE⟩/kT = 0.000 + 0.004 = 0.005 k for the cell, against ln 12870 = 9.462 k for a random arrangement.

For F3 against temperature: the mean energy and the free energy of the arrangements (meV/atom above the lowest state, without vibrations), their entropy and heat capacity (k per atom), the lowest ordering's share, and the Warren–Cowley parameters of nearest shared sites (Cr-In), which are negative where unlike neighbours are commoner than by chance. Where the atoms' sizes differ much, that shell can miss the longer bonds, and since the parameters are normalised by the overall composition they can then pass their usual bounds. An ordering's symmetry copies count as arrangements here. A random arrangement's entropy is 0.148 k per atom.
100 K: E +1.2, F +1.2, S 0.000, C 0.000, lowest 100%, α 0.20
200 K: E +1.2, F +1.2, S 0.000, C 0.000, lowest 100%, α 0.20
300 K: E +1.2, F +1.2, S 0.000, C 0.000, lowest 100%, α 0.20
450 K: E +1.2, F +1.2, S 0.000, C 0.000, lowest 100%, α 0.20
600 K: E +1.2, F +1.2, S 0.000, C 0.000, lowest 100%, α 0.20
750 K: E +1.2, F +1.2, S 0.000, C 0.000, lowest 100%, α 0.20
900 K: E +1.2, F +1.2, S 0.000, C 0.001, lowest 100%, α 0.20
1050 K: E +1.2, F +1.2, S 0.000, C 0.002, lowest 100%, α 0.20
1200 K: E +1.2, F +1.2, S 0.001, C 0.005, lowest 99%, α 0.20
1500 K: E +1.5, F +1.1, S 0.003, C 0.018, lowest 97%, α 0.20
1800 K: E +2.3, F +1.0, S 0.008, C 0.041, lowest 92%, α 0.19

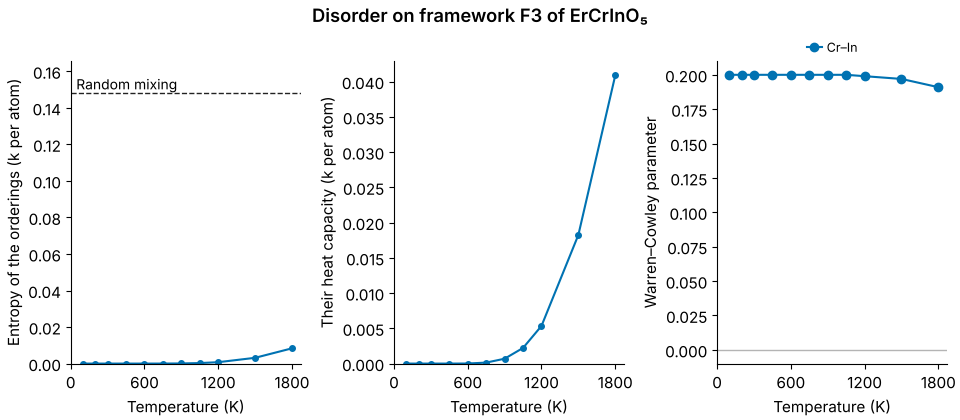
The orderings of framework F3 in equilibrium, without vibrations. Their entropy is 0.000 k per atom at 300 K and 0.000 at 900 K, against 0.148 for random mixing. A negative Warren–Cowley parameter means that unlike neighbours are commoner than by chance.

The lowest ordering of F3:
P-1; a 5.879, b 7.683, c 16.900, α 90.3, β 90.3, γ 90.1
Er 2i 0.505 0.162 0.574
Er 2i 0.502 0.604 0.671
Er 2i 0.504 0.872 0.914
Er 2i 0.499 0.306 0.825
Cr 2i 0.740 0.501 0.003
Cr 2i 0.259 0.960 0.741
Cr 2i 0.754 0.955 0.744
Cr 2i 0.247 0.496 0.500
In 2i 0.001 0.118 0.925
In 2i 0.994 0.589 0.838
In 2i 0.002 0.357 0.681
In 2i 0.995 0.891 0.579
O 2i 0.755 0.466 0.758
O 2i 0.245 0.999 0.000
O 2i 0.720 0.839 0.652
O 2i 0.273 0.392 0.602
O 2i 0.243 0.663 0.922
O 2i 0.736 0.089 0.841
O 2i 0.262 0.084 0.842
O 2i 0.739 0.652 0.916
O 2i 0.503 0.813 0.782
O 2i 0.489 0.364 0.954
O 2i 0.733 0.389 0.600
O 2i 0.251 0.818 0.658
O 2i 0.495 0.651 0.532
O 2i 0.493 0.116 0.709
O 2i 0.002 0.089 0.687
O 2i 0.989 0.640 0.532
O 2i 0.243 0.470 0.761
O 2i 0.751 0.001 0.497
O 2i 0.995 0.838 0.784
O 2i 0.999 0.386 0.939
Er has 6 to 8 O at 2.18–2.49 Å; Cr has 6 O at 1.78–2.06 Å; In has 5 or 6 O at 2.06–2.37 Å.
Volume 11.93 Å³/atom. Energy +1.2 meV/atom.

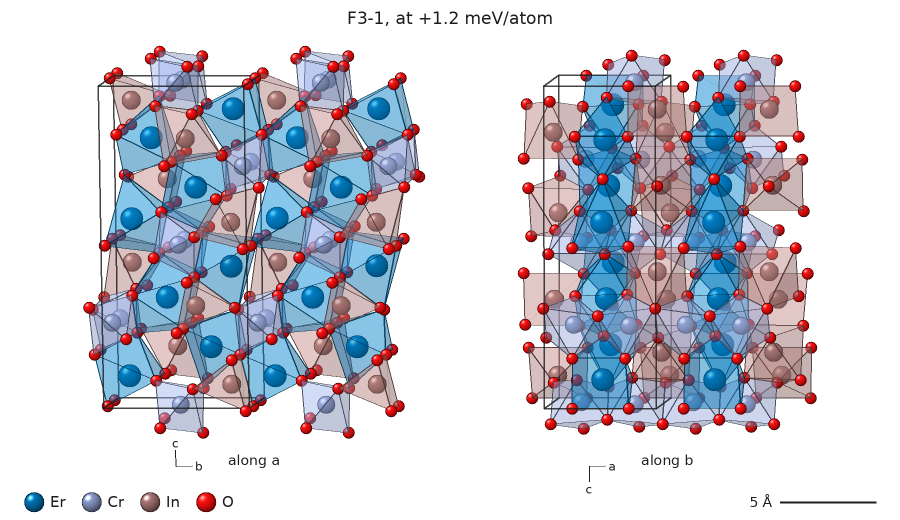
F3-1, at +1.2 meV/atom, seen along a (left) and along b (right), with its conventional cell outlined. Polyhedra are drawn round Er, Cr and In.

The special quasirandom structure of F3, relaxed:
P1; a 5.983, b 7.273, c 17.269, α 89.6, β 89.8, γ 89.8
Er 0.013 0.359 0.078
Er 0.007 0.879 0.163
Er 0.015 0.639 0.409
Er 0.999 0.138 0.335
Er 0.025 0.369 0.586
Er 0.008 0.852 0.663
Er 0.023 0.657 0.919
Er 0.021 0.124 0.835
Cr 0.758 0.028 0.502
Cr 0.246 0.509 0.243
Cr 0.268 0.002 0.004
Cr 0.503 0.403 0.416
Cr 0.505 0.903 0.320
Cr 0.514 0.109 0.174
Cr 0.759 0.010 0.002
Cr 0.487 0.094 0.663
In 0.750 0.504 0.244
In 0.522 0.591 0.076
In 0.248 0.497 0.753
In 0.754 0.470 0.750
In 0.256 0.006 0.495
In 0.501 0.400 0.915
In 0.527 0.904 0.823
In 0.513 0.613 0.569
O 0.735 0.001 0.246
O 0.267 0.504 0.491
O 0.815 0.619 0.136
O 0.248 0.102 0.106
O 0.244 0.886 0.388
O 0.748 0.360 0.347
O 0.258 0.404 0.348
O 0.736 0.926 0.392
O 0.018 0.677 0.280
O 0.992 0.188 0.464
O 0.775 0.114 0.104
O 0.272 0.658 0.161
O 0.011 0.844 0.031
O 0.044 0.337 0.216
O 0.487 0.365 0.188
O 0.503 0.858 0.034
O 0.309 0.028 0.257
O 0.763 0.500 0.988
O 0.494 0.673 0.293
O 0.514 0.186 0.457
O 0.702 0.967 0.717
O 0.268 0.502 0.006
O 0.791 0.588 0.637
O 0.218 0.107 0.607
O 0.254 0.909 0.902
O 0.695 0.257 0.836
O 0.181 0.384 0.864
O 0.792 0.905 0.900
O 0.987 0.684 0.784
O 0.023 0.163 0.976
O 0.736 0.165 0.587
O 0.238 0.615 0.642
O 0.962 0.845 0.524
O 0.013 0.300 0.716
O 0.486 0.317 0.694
O 0.524 0.891 0.555
O 0.278 0.990 0.743
O 0.702 0.537 0.470
O 0.514 0.614 0.817
O 0.519 0.152 0.977
Er has 7 or 8 O at 2.18–2.68 Å; Cr has 5 or 6 O at 1.72–2.10 Å, not counting any longer bonds; In has 5 or 6 O at 2.04–2.29 Å.
Volume 11.74 Å³/atom. Energy +75.2 meV/atom.

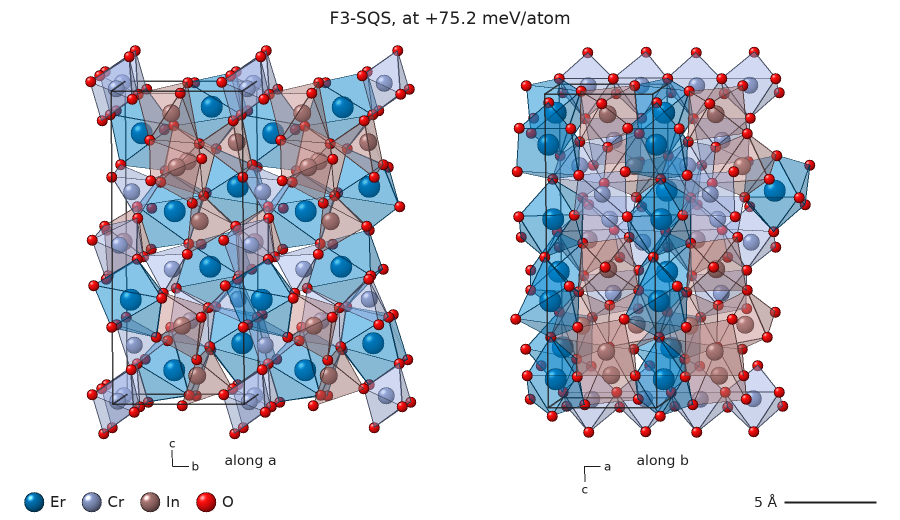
F3-SQS, at +75.2 meV/atom, seen along a (left) and along b (right), with its conventional cell outlined. Polyhedra are drawn round Er, Cr and In.

## Competing phases

108 phases of these elements were relaxed in the same potential. They are known or predicted structures, some with an element swapped. The lowest mixture of them with the composition ErCrInO5, by shares of the atoms, with formation energies in eV per atom:
0.3125 of ErCrO3 (Pnma), -3.1626
0.3750 of ErCrO4 (Fddd), -2.7070
0.3125 of In2O3 (Ia-3), -1.8826
The mixture's formation energy is -2.5918 and that of the lowest state of ErCrInO5 is -2.5585 eV per atom, so the crystal lies 33.2 meV/atom above the mixture at 0 K, without zero-point energy. At 0 K in this potential, ErCrInO5 is unstable against decomposition into ErCrO3, ErCrO4 and In2O3. A competing phase that the list lacks would raise that height.

Other phases, with the space group that each started in, its formation energy in eV per atom and its height in meV per atom above that mixture's plane, which isn't unique, as the mixture has fewer phases than elements:
Er5Cr2O12 (C2) -3.275, 0
Er2Cr3O12 (Fddd) -2.316, 0
ErCrO4 (I41/a) -2.705, +2
In2O3 (R-3c) -1.865, +17
CrIn3O6 (R-3) -1.973, +22
Er2CrO6 (C2/c) -2.914, +24
In2O3 (Pbca) -1.855, +28
Er2Cr2O7 (Fd-3m) -2.882, +32
ErInO3 (P63cm) -2.895, +44
Cr2O3 (R-3c) -2.282, +50
Cr3In2O8 (C2/m) -2.035, +51
CrO2 (P42/mnm) -1.961, +53
CrO2 (Pnnm) -1.961, +53
CrO2 (P-421m) -1.961, +53
CrInO3 (Pnma) -2.053, +54
ErCrO4 (P21/c) -2.652, +55
CrIn3O6 (Pc) -1.934, +61
Cr7O13 (P-1) -2.028, +66
Cr6O11 (P-1) -2.039, +68
ErInO3 (P63/mmc) -2.868, +70
Cr5O9 (P-1) -2.057, +71
Cr4O7 (P-1) -2.086, +73
Cr3O5 (C2/c) -2.140, +73
ErInO3 (Pnma) -2.863, +75
ErCrO3 (R-3c) -3.085, +77
Cr2O3 (Pbcn) -2.237, +94
Cr5O12 (Pbcn) -1.726, +102
Cr6O11 (P63/mmc) -2.004, +104
Cr2O3 (Ia-3) -2.227, +105
Cr2O5 (Pmmn) -1.669, +119
Cr2O3 (R-3) -2.212, +120
Cr8O21 (P-1) -1.620, +122
CrInO4 (Cmcm) -1.704, +124
Cr2In2O7 (Fd-3m) -1.830, +124
Cr3InO8 (C2/m) -1.785, +136
Cr2O5 (Cmcm) -1.646, +142
CrO2 (Pnma) -1.865, +149
Cr3O8 (Pnnm) -1.572, +154
CrO3 (Ama2) -1.461, +158
CrO3 (C2/c) -1.456, +162
Cr3O8 (C2/m) -1.558, +168
Cr2O5 (P-1) -1.615, +174
CrO3 (P-1) -1.416, +202
Cr3O8 (C2/m) -1.516, +210
Cr3O4 (I41/amd) -2.083, +385
O2 (C2/m) 0.000, +429
O2 (C2/m) 0.000, +430
O2 (P41212) 0.003, +432
InO (I4/mmm) -1.543, +703
Er3InO2 (Cmcm) -2.333, +3157
In (I4/mmm) 0.000, +4063
In (P63/mmc) 0.004, +4067
In (R-3m) 0.006, +4069
In (I-43m) 0.015, +4078
CrIn4 (Im-3m) 0.073, +4360
Cr4In11 (P-1) 0.180, +4542
CrIn3 (I4/mmm) 0.206, +4549
Er3InO (Pm-3m) -1.543, +4960
Cr2In (I4/mmm) 0.201, +5013
Cr (Im-3m) 0.000, +5186
Cr (Pm-3n) 0.131, +5317
Cr (Cmcm) 0.366, +5552
Er (P63/mmc) 0.000, +9340
Er (R-3m) 0.008, +9348
Er (P63/mmc) 0.013, +9353
Er (Fm-3m) 0.029, +9369

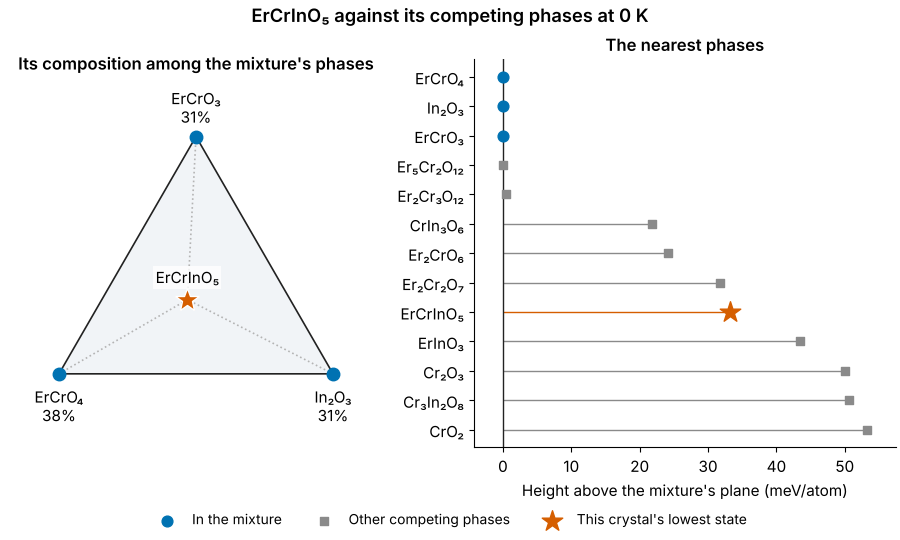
At 0 K the lowest state of ErCrInO5 lies 33.2 meV/atom above the lowest mixture of the competing phases that were tried, which by shares of the atoms is 38% ErCrO4, 31% In2O3 and 31% ErCrO3. On the right, the lowest form of each nearby phase is set against a plane through the mixture's energies. With fewer phases than elements that plane isn't unique, so the other phases' heights depend on its choice.

## The polymorphs against temperature

A polymorph is one ordered structure, or one framework with all its orderings, and states of nearly the same structure count as one. Its free energy is its static energy, with the free energy of its own orderings if it has any, plus harmonic vibrations, which for a framework are interpolated between those of up to three orderings. The symmetry copies of a framework's lowest ordering don't count as entropy in it. Polymorphs don't mix: at each temperature the crystal takes the one of lowest free energy. The harmonic estimate flatters floppy frameworks, above all when hot, and knows nothing of melting. Orderings are worked out for only a few frameworks at most, so any other polymorph has no entropy of mixing, and its free energy is an upper bound.

The polymorphs in order of free energy at 300 K, with the space group (at a tolerance of its own, so it can differ from the other tables') and the volume in Å³/atom of the lowest state, and the energy in meV per atom above the products: static, and then the free energy at 100, 300, 600 and 900 K:
F1, Pmc21, 11.90: +33.2; +34.2, +34.8, +36.5, +47.8 (orderings of one framework, which takes in F2)
F3, P-1, 11.93: +34.4; +35.6, +36.6, +38.6, +50.5 (orderings of one framework)
S92, P1, 11.95: +46.7; +47.9, +49.5, +52.7, +65.1
S102, P1, 11.97: +47.4; +48.4, +50.1, +53.1, +65.8
S168, C2, 12.20: +50.0; +50.7, +52.6, +56.1, +69.1
S180, P21/c, 11.99: +50.0; +51.3, +53.2, +56.6, +69.7 (its lowest state is S170; vibrations borrowed from the most alike state)
S204, P1, 11.96: +51.0; +51.8, +53.6, +56.6, +69.3 (its lowest state is S199)
S194, P1, 11.97: +50.2; +51.5, +53.7, +57.0, +69.5 (its lowest state is S177; vibrations borrowed from the most alike state)
S219, P1, 11.98: +51.5; +52.6, +54.2, +57.2, +70.0 (vibrations borrowed from the most alike state)
S327, P1, 11.90: +54.2; +55.2, +55.7, +57.2, +68.5 (vibrations borrowed from the most alike state)
S320, P1, 11.95: +54.1; +55.0, +55.8, +57.5, +68.6 (vibrations borrowed from the most alike state)
S442, P-1, 11.88: +56.6; +55.5, +56.1, +56.8, +67.0
S517, P-1, 11.87: +58.3; +57.2, +57.8, +58.6, +68.9
S505, P1, 11.94: +58.1; +58.0, +58.3, +59.1, +69.4 (vibrations borrowed from the most alike state)
S577, P1, 11.78: +59.6; +57.8, +58.5, +59.0, +68.7
S976, Pmn21, 11.11: +73.0; +73.8, +76.1, +80.0, +93.5

Would ErCrInO5 split into other compounds? At each temperature in K, its lowest polymorph, that polymorph's free energy in meV per atom above the products', so that it splits where this is positive, and the reaction:
0 (static): S1, +33.2; 2 ErCrInO5 → ErCrO3 + ErCrO4 + In2O3
100: F1, +34.2; 2 ErCrInO5 → ErCrO4 + In2O3 + ErCrO3
200: F1, +34.4; 2 ErCrInO5 → ErCrO4 + In2O3 + ErCrO3
300: F1, +34.8; 2 ErCrInO5 → ErCrO4 + In2O3 + ErCrO3
450: F1, +35.6; 2 ErCrInO5 → ErCrO4 + In2O3 + ErCrO3
600: F1, +36.5; 2 ErCrInO5 → ErCrO4 + In2O3 + ErCrO3
750: F1, +40.8; 4 ErCrInO5 → 2 In2O3 + 4 ErCrO3 + O2 (gas)
900: F1, +47.8; 4 ErCrInO5 → 2 In2O3 + 4 ErCrO3 + O2 (gas)

In this potential, at 100, 200, 300, 450 and 600 K ErCrInO5 is unstable, and would split into ErCrO3, ErCrO4 and In2O3; at 750 and 900 K it is unstable, and would split into ErCrO3, In2O3 and O2 gas. The products are the lowest mixture of the competing phases at each temperature, as ordered harmonic solids or ideal gases at 1 bar. There are no liquids, so a temperature at which a gas appears is rough. They form no solid solutions, which flatters a hot crystal. Nothing here says how fast it would split. In2O3 had over 1% of imaginary modes in a small supercell, which were counted as real, so the products' free energy is rough.

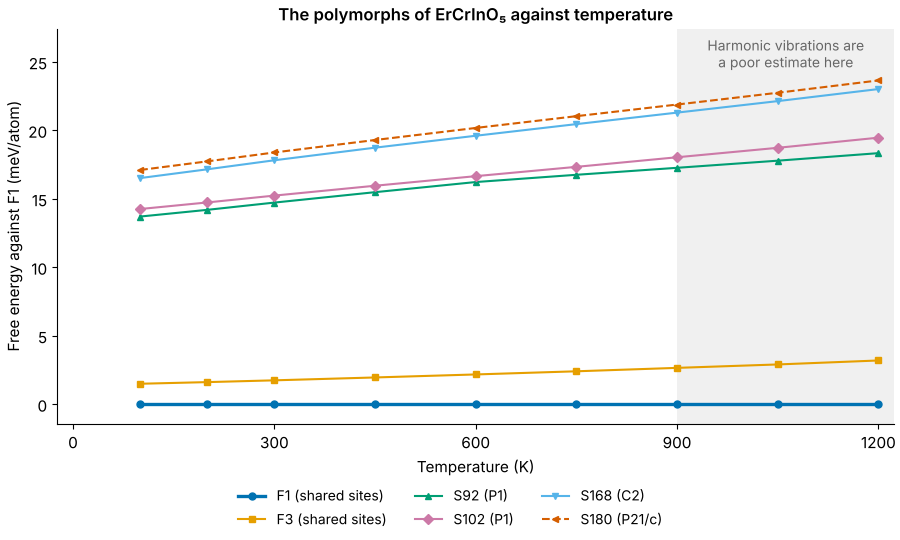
The free energies of the 6 polymorphs that come nearest to the lowest at some temperature up to 900 K, each with harmonic vibrations and any orderings of its own. The lowest is F1 from 100 to 900 K. The next is F3 at 300 K, 1.7 meV/atom higher, and F3 at 900 K, 2.7 meV/atom higher. Dashed lines are rough: S180 has a like state's vibrations.

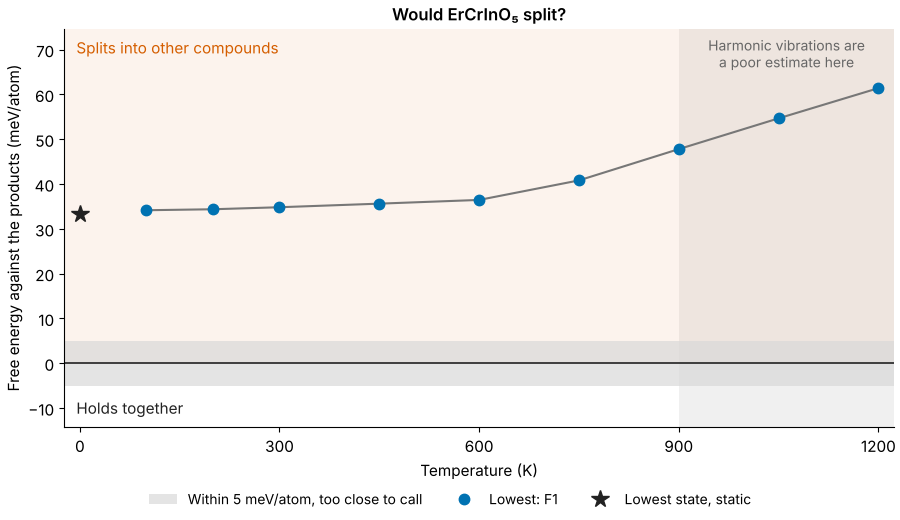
The free energy of the lowest polymorph against the lowest products at each temperature, in the learned potential with harmonic vibrations on both sides. It lies at +34.8 meV/atom at 300 K and +47.8 at 900 K. The products are ErCrO3, ErCrO4 and In2O3 at 300 K, and ErCrO3, In2O3 and O2 gas at 900 K. They form no solid solutions, and nothing is allowed to melt.
